# Optical properties: Y2Ta2Po, polymorph S1

Y2Ta2Po is treated as an alloy, with no charges.

It is one ordered structure, in space group Cmcm.



### Set-up

The cell has 10 atoms, and these vectors in Å, which fix the axes x, y and z and all fractional coordinates: a₁ = (4.1913, 0.0000, 0.0000); a₂ = (0.0000, 0.0000, 6.0185); a₃ = (2.0957, -10.4572, 0.0000). The ground state is that of r²SCAN+rVV10 in VASP, at 600 eV on an 8×6×3 mesh, with 132 valence electrons.

```
       N       E                     dE             d eps       ncg     rms          rms(c)
DAV:   1    -0.409167088589E+03   -0.40917E+03   -0.30472E+01 12016   0.191E+01    0.759E+01
DAV:   2    -0.406183898130E+03    0.29832E+01   -0.63078E+01 11760   0.169E+01    0.598E+01
DAV:   3    -0.404584041668E+03    0.15999E+01   -0.24732E+01 13408   0.121E+01    0.287E+01
DAV:   4    -0.403962747435E+03    0.62129E+00   -0.46882E+00 12952   0.633E+00    0.900E+00
DAV:   5    -0.404039071686E+03   -0.76324E-01   -0.33292E-01 13240   0.243E+00    0.231E+00
DAV:   6    -0.404034879513E+03    0.41922E-02   -0.11903E-01 13224   0.128E+00    0.220E+00
DAV:   7    -0.404032974967E+03    0.19045E-02   -0.32732E-02 13440   0.634E-01    0.107E+00
DAV:   8    -0.404032981337E+03   -0.63701E-05   -0.31240E-03 11218   0.240E-01    0.695E-01
DAV:   9    -0.404032801305E+03    0.18003E-03   -0.28335E-03 13472   0.270E-01    0.272E-01
DAV:  10    -0.404032807777E+03   -0.64713E-05   -0.33918E-04 11240   0.801E-02    0.163E-01
DAV:  11    -0.404032812545E+03   -0.47681E-05   -0.30435E-05 10560   0.283E-02    0.977E-02
DAV:  12    -0.404032811432E+03    0.11124E-05   -0.81402E-06  7688   0.198E-02
   1 F= -.40403281E+03 E0= -.40400878E+03  d E =-.480583E-01
```

Its density was then held while many empty bands were found on other meshes. ε₂ is the sum of the squared dipoles of all the vertical transitions at each energy, broadened by Gaussians of 0.2 eV, and ε₁ follows from it by the Kramers–Kronig relation. This treats electrons and holes as independent, so it has no excitons, no local fields and no transitions that need a phonon. These are the optical run's main settings.

```
ENCUT = 600
NBANDS = 155
ISMEAR = 0
SIGMA = 0.2
METAGGA = R2SCAN
LUSE_VDW = True
BPARAM = 11.95
CPARAM = 0.0093
ICHARG = 11
LOPTICS = True
OMEGAMAX = 120
NEDOS = 12001
CSHIFT = 0.01
```

### Convergence

Bands cross the Fermi level, so there is no gap, and the free electrons screen light with a plasma energy ωp, which their velocities at the Fermi level set. The run has no spin. Magnetic order or a larger cell, which it doesn't allow, could open a gap. A run is complete up to its top band's lowest level, measured from the Fermi level, and VASP rounds the number of bands up to suit its processors.

On the 11×8×5 mesh VASP gives this tensor of ωp², in eV²:

```
 plasma frequency squared (from intraband transitions)
       5.935       0.000       0.000
       0.000       0.312      -0.000
       0.000       0.000      11.399
```

On the 12×8×5 mesh VASP gives this tensor of ωp², in eV²:

```
 plasma frequency squared (from intraband transitions)
       6.386       0.000       0.000
       0.000       0.300      -0.000
       0.000       0.000      11.508
```

On the 13×9×5 mesh VASP gives this tensor of ωp², in eV²:

```
 plasma frequency squared (from intraband transitions)
       6.072       0.000       0.000
       0.000       0.285      -0.000
       0.000       0.000      12.225
```

| Mesh | Distinct points | Bands | Complete to (eV) | ωp² along x (eV²) | Along y | Along z |
| --- | --- | --- | --- | --- | --- | --- |
| 11×8×5 | 140 | 160 | 21.08 | 5.93 | 0.31 | 11.40 |
| 12×8×5 | 155 | 160 | 21.08 | 6.39 | 0.30 | 11.51 |
| 13×9×5 | 165 | 160 | 21.13 | 6.07 | 0.28 | 12.22 |

A metal's sums are rough, so the meshes are averaged. The free electrons add −ωp² / (ω (ω + iγ)) to the tensor, with an assumed damping γ of 0.1 eV. VASP's mean ωp² is 6.047 eV², whose root is 2.46 eV. That is rough, and its filling is smeared by 0.2 eV. The calculation of the carriers, which interpolates the bands to a far denser mesh, gave principal plasma energies of 0.489, 2.211 and 3.889 eV. Those are used from here on, along their own axes: 0.489 eV along (0.00, 1.00, 0.00), 2.211 eV along (1.00, 0.00, 0.00) and 3.889 eV along (0.00, 0.00, 1.00).

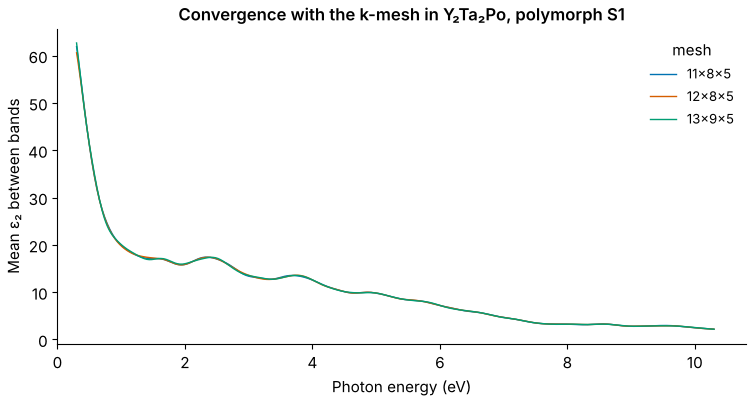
The mean ε₂ of transitions between bands on each k-mesh, as calculated, with no shift and no further smoothing.

### The spectrum

These are rows of VASP's imaginary part, every 0.1 eV and then every 0.5, on the 13×9×5 mesh, which has only the transitions between bands.

```
  frequency dependent IMAGINARY DIELECTRIC FUNCTION (independent particle, no local field effects) density-density
     E(ev)      X         Y         Z        XY        YZ        ZX
    0.100000   60.675402   10.006008   78.265820    0.000001   -0.000000    0.000000
    0.200000   85.064370   15.277415  105.504641    0.000002   -0.000000    0.000000
    0.300000   77.762560   16.324023   94.005340    0.000001   -0.000000    0.000000
    0.400000   61.637618   16.580415   74.817731    0.000001    0.000000    0.000000
    0.500000   49.116918   17.947020   56.941439    0.000001    0.000000    0.000000
    0.600000   40.771813   19.408406   40.323693    0.000001   -0.000000    0.000000
    0.700000   34.188005   19.336757   28.426610    0.000000    0.000000    0.000000
    0.800000   29.046434   18.183657   23.125009    0.000000   -0.000000    0.000000
    0.900000   25.431804   17.256449   21.554824    0.000000    0.000000    0.000000
    1.000000   22.645042   16.768878   20.815323    0.000000   -0.000000    0.000000
    1.100000   20.339519   16.528681   20.226900    0.000000   -0.000000    0.000000
    1.200000   18.616405   16.491083   19.514142    0.000000   -0.000000    0.000000
    1.300000   17.546440   16.428689   18.400104    0.000000    0.000000    0.000000
    1.400000   17.131247   16.438488   17.260997    0.000000   -0.000000    0.000000
    1.500000   17.333658   17.013128   16.432242    0.000000    0.000000    0.000000
    1.600000   17.945602   17.923713   15.492753    0.000000   -0.000000    0.000000
    1.700000   18.768908   18.144568   13.956479    0.000000   -0.000000    0.000000
    1.800000   19.797563   17.299134   12.103952    0.000000    0.000000    0.000000
    1.900000   21.005460   16.221734   10.664591    0.000000    0.000000    0.000000
    2.000000   22.280876   15.731027   10.027898    0.000000   -0.000000    0.000000
    2.100000   23.298744   15.900698   10.000577    0.000000   -0.000000    0.000000
    2.200000   23.553581   16.657499   10.209737    0.000000   -0.000000    0.000000
    2.300000   22.901066   17.981650   10.528391    0.000000    0.000000    0.000000
    2.400000   21.696357   19.378793   10.997982    0.000000    0.000000    0.000000
    2.500000   20.223362   19.920231   11.494324    0.000000   -0.000000    0.000000
    2.600000   18.622594   19.260055   11.733518   -0.000000   -0.000000    0.000000
    2.700000   17.212606   18.012956   11.503247   -0.000000   -0.000000    0.000000
    2.800000   16.258384   16.803791   10.908123   -0.000000    0.000000    0.000000
    2.900000   15.718858   15.727473   10.424788   -0.000000    0.000000    0.000000
    3.000000   15.459790   14.675750   10.432810    0.000000    0.000000    0.000000
    3.100000   15.372000   13.643985   10.767755    0.000000   -0.000000    0.000000
    3.200000   15.200146   12.804875   11.044396    0.000000   -0.000000    0.000000
    3.300000   14.757533   12.352570   11.238849    0.000000    0.000000    0.000000
    3.400000   14.343727   12.261587   11.618998    0.000000   -0.000000    0.000000
    3.500000   14.361820   12.250800   12.312350    0.000000   -0.000000    0.000000
    3.600000   14.684097   12.102634   13.148654    0.000000   -0.000000    0.000000
    3.700000   14.893846   11.928805   13.749152    0.000000    0.000000    0.000000
    3.800000   14.787712   11.917548   13.774096    0.000000    0.000000    0.000000
    3.900000   14.362326   11.973362   13.195429    0.000000   -0.000000    0.000000
    4.000000   13.702916   11.851817   12.271934    0.000000    0.000000    0.000000
    4.100000   12.981558   11.528864   11.316496    0.000000   -0.000000    0.000000
    4.200000   12.310172   11.128974   10.574326    0.000000    0.000000    0.000000
    4.300000   11.626896   10.730217   10.145571    0.000000    0.000000    0.000000
    4.400000   10.848221   10.459466    9.965896    0.000000   -0.000000    0.000000
    4.500000   10.101275   10.360669    9.916475   -0.000000    0.000000    0.000000
    4.600000    9.651639   10.231309    9.948773   -0.000000   -0.000000    0.000000
    4.700000    9.624528    9.881895   10.093934   -0.000000    0.000000    0.000000
    4.800000    9.931036    9.373654   10.342506    0.000000   -0.000000    0.000000
    4.900000   10.342927    8.867292   10.541160    0.000000    0.000000    0.000000
    5.000000   10.590504    8.409612   10.481264    0.000000   -0.000000    0.000000
    5.100000   10.536498    7.991981   10.142150    0.000000   -0.000000    0.000000
    5.200000   10.236667    7.660192    9.681547    0.000000   -0.000000    0.000000
    5.300000    9.804079    7.512831    9.214465    0.000000   -0.000000    0.000000
    5.400000    9.303178    7.632963    8.763635    0.000000   -0.000000    0.000000
    5.500000    8.759518    7.945905    8.373291    0.000000   -0.000000    0.000000
    5.600000    8.226850    8.253274    8.149510   -0.000000    0.000000    0.000000
    5.700000    7.791441    8.433457    8.070524   -0.000000    0.000000    0.000000
    5.800000    7.465033    8.429571    7.912533   -0.000000   -0.000000    0.000000
    5.900000    7.130276    8.205334    7.539593   -0.000000    0.000000    0.000000
    6.000000    6.675467    7.852117    7.086090   -0.000000   -0.000000    0.000000
    6.100000    6.162248    7.530069    6.717397   -0.000000    0.000000    0.000000
    6.200000    5.783623    7.302898    6.405592   -0.000000    0.000000    0.000000
    6.300000    5.643235    7.137784    6.058825   -0.000000    0.000000    0.000000
    6.400000    5.641066    6.986666    5.700317   -0.000000   -0.000000    0.000000
    6.500000    5.631441    6.801904    5.400960   -0.000000   -0.000000    0.000000
    6.600000    5.557964    6.540291    5.155398   -0.000000    0.000000    0.000000
    6.700000    5.379782    6.215374    4.902282   -0.000000    0.000000    0.000000
    6.800000    5.063860    5.894263    4.599418   -0.000000   -0.000000    0.000000
    6.900000    4.688108    5.617140    4.294459   -0.000000    0.000000    0.000000
    7.000000    4.391646    5.378558    4.095106   -0.000000   -0.000000    0.000000
    7.100000    4.202191    5.137218    4.015807   -0.000000    0.000000    0.000000
    7.200000    4.020675    4.797566    3.954916   -0.000000    0.000000    0.000000
    7.300000    3.803353    4.319452    3.842830   -0.000000    0.000000    0.000000
    7.400000    3.629248    3.829253    3.691841   -0.000000   -0.000000    0.000000
    7.500000    3.537814    3.478346    3.524789    0.000000   -0.000000    0.000000
    7.600000    3.463046    3.284264    3.362020    0.000000   -0.000000    0.000000
    7.700000    3.358002    3.180708    3.254500    0.000000   -0.000000    0.000000
    7.800000    3.230531    3.132617    3.256168    0.000000    0.000000    0.000000
    7.900000    3.113458    3.141778    3.358385   -0.000000   -0.000000    0.000000
    8.000000    3.061245    3.162749    3.466938   -0.000000    0.000000    0.000000
    8.100000    3.079133    3.127861    3.479985   -0.000000    0.000000    0.000000
    8.200000    3.102603    3.057455    3.413743    0.000000    0.000000    0.000000
    8.300000    3.096069    3.018257    3.382063    0.000000   -0.000000    0.000000
    8.400000    3.084545    3.027772    3.445994    0.000000   -0.000000    0.000000
    8.500000    3.082030    3.059216    3.542240    0.000000   -0.000000    0.000000
    8.600000    3.068973    3.058126    3.562516    0.000000   -0.000000    0.000000
    8.700000    3.009671    2.974931    3.472193    0.000000    0.000000    0.000000
    8.800000    2.882432    2.828997    3.328865    0.000000    0.000000    0.000000
    8.900000    2.716581    2.690567    3.223313    0.000000    0.000000    0.000000
    9.000000    2.575329    2.614381    3.205611   -0.000000   -0.000000    0.000000
    9.100000    2.503885    2.620516    3.246662   -0.000000   -0.000000    0.000000
    9.200000    2.491226    2.695857    3.292173   -0.000000   -0.000000    0.000000
    9.300000    2.493646    2.798082    3.320337   -0.000000   -0.000000    0.000000
    9.400000    2.499398    2.873948    3.322547   -0.000000    0.000000    0.000000
    9.500000    2.526391    2.891949    3.293225   -0.000000   -0.000000    0.000000
    9.600000    2.559318    2.857347    3.250578   -0.000000    0.000000    0.000000
    9.700000    2.540638    2.786961    3.215160   -0.000000    0.000000    0.000000
    9.800000    2.440082    2.705754    3.151107   -0.000000   -0.000000    0.000000
    9.900000    2.305747    2.635784    2.998497   -0.000000   -0.000000    0.000000
   10.000000    2.215911    2.544995    2.785563   -0.000000   -0.000000    0.000000
   10.100000    2.179121    2.393636    2.599555   -0.000000    0.000000    0.000000
   10.200000    2.133981    2.228097    2.460660   -0.000000   -0.000000    0.000000
   10.300000    2.043853    2.114409    2.317661   -0.000000   -0.000000    0.000000
   10.500000    1.886609    1.955922    2.011178   -0.000000    0.000000    0.000000
   11.000000    1.718994    1.607590    1.765778    0.000000    0.000000    0.000000
   11.500000    1.537884    1.363761    1.407223    0.000000   -0.000000    0.000000
   12.000000    1.324057    1.300637    1.286117    0.000000    0.000000    0.000000
   12.500000    1.064326    1.226866    1.148997   -0.000000   -0.000000    0.000000
   13.000000    0.890799    1.044120    0.907947   -0.000000    0.000000    0.000000
   13.500000    0.793825    0.824945    0.752581   -0.000000   -0.000000    0.000000
   14.000000    0.675295    0.819326    0.744419   -0.000000   -0.000000    0.000000
   14.500000    0.591625    0.699915    0.725884   -0.000000   -0.000000    0.000000
   15.000000    0.502778    0.674658    0.606786   -0.000000   -0.000000    0.000000
   15.500000    0.438324    0.634037    0.479466   -0.000000    0.000000    0.000000
   16.000000    0.447727    0.618650    0.444075   -0.000000    0.000000    0.000000
   16.500000    0.370792    0.597534    0.390915   -0.000000   -0.000000    0.000000
   17.000000    0.392146    0.504416    0.348375   -0.000000   -0.000000    0.000000
   17.500000    0.317275    0.460878    0.344396   -0.000000   -0.000000    0.000000
   18.000000    0.290784    0.413711    0.348099   -0.000000   -0.000000    0.000000
   18.500000    0.263048    0.378211    0.347076   -0.000000    0.000000    0.000000
   19.000000    0.240698    0.352332    0.396913   -0.000000    0.000000    0.000000
   19.500000    0.217701    0.270953    0.260918   -0.000000    0.000000    0.000000
   20.000000    0.205441    0.237884    0.194757   -0.000000   -0.000000    0.000000
   20.500000    0.184870    0.211681    0.170561   -0.000000    0.000000    0.000000
   21.000000    0.172065    0.185314    0.158578   -0.000000   -0.000000    0.000000
```

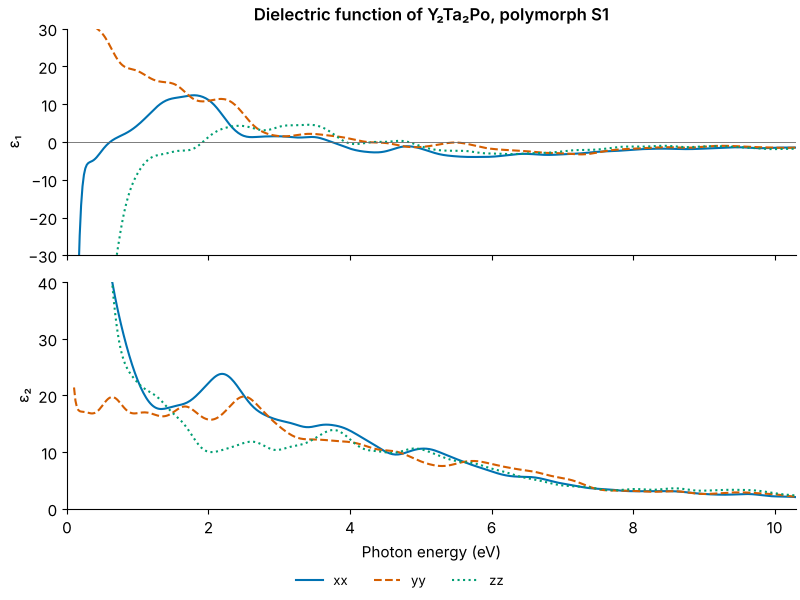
The real (top) and imaginary (bottom) diagonal parts of the dielectric tensor from independent transitions in r²SCAN+rVV10, with the free electrons' term. It is drawn from 0.1 eV, with the scales cut.

The table gives the tensor that results, in the axes above, each value as a mean over 0.02 eV. The complex index is n + ik = √ε, the absorption coefficient is α = 4πk/λ, and the reflectance face on is |(√ε − 1)/(√ε + 1)|². In the table n, k and α are those of the mean of the tensor's diagonal, and R is the mean over its three principal polarisations.

| Energy (eV) | ε₁ xx | ε₁ yy | ε₁ zz | ε₂ xx | ε₂ yy | ε₂ zz | n | k | α (1/µm) | R (%) |
| --- | --- | --- | --- | --- | --- | --- | --- | --- | --- | --- |
| 0.2 | -16.78 | 35.10 | -218.20 | 132.11 | 17.15 | 249.63 | 6.407 | 10.377 | 21.03 | 74.8 |
| 0.3 | -5.61 | 32.29 | -111.48 | 93.18 | 16.93 | 142.58 | 5.504 | 7.652 | 23.27 | 71.8 |
| 0.4 | -4.44 | 30.40 | -75.17 | 68.72 | 16.95 | 97.40 | 4.837 | 6.309 | 25.58 | 69.7 |
| 0.5 | -2.15 | 28.68 | -57.92 | 52.91 | 18.19 | 68.14 | 4.308 | 5.387 | 27.30 | 68.0 |
| 0.6 | -0.15 | 25.73 | -44.21 | 43.02 | 19.56 | 46.29 | 3.912 | 4.638 | 28.21 | 66.2 |
| 0.7 | 1.08 | 22.28 | -30.50 | 36.13 | 19.37 | 32.55 | 3.679 | 3.989 | 28.30 | 63.8 |
| 0.8 | 1.99 | 20.10 | -19.40 | 30.72 | 17.94 | 26.29 | 3.598 | 3.471 | 28.15 | 60.4 |
| 0.9 | 3.06 | 19.35 | -12.42 | 26.24 | 16.94 | 23.77 | 3.598 | 3.101 | 28.29 | 57.2 |
| 1.0 | 4.47 | 18.78 | -8.26 | 22.66 | 16.87 | 22.25 | 3.618 | 2.846 | 28.84 | 54.5 |
| 1.1 | 6.17 | 17.75 | -5.58 | 19.99 | 17.01 | 21.16 | 3.636 | 2.666 | 29.72 | 52.3 |
| 1.2 | 8.05 | 16.67 | -4.05 | 18.31 | 16.77 | 20.39 | 3.649 | 2.534 | 30.82 | 50.7 |
| 1.3 | 9.77 | 16.04 | -3.42 | 17.63 | 16.39 | 19.46 | 3.660 | 2.436 | 32.09 | 49.8 |
| 1.4 | 10.96 | 15.81 | -3.06 | 17.71 | 16.38 | 18.15 | 3.676 | 2.368 | 33.60 | 49.4 |
| 1.5 | 11.55 | 15.44 | -2.59 | 18.04 | 17.00 | 16.84 | 3.691 | 2.342 | 35.61 | 49.1 |
| 1.6 | 11.86 | 14.35 | -2.32 | 18.33 | 17.82 | 15.67 | 3.673 | 2.352 | 38.13 | 48.9 |
| 1.7 | 12.19 | 12.66 | -2.24 | 18.76 | 17.99 | 14.19 | 3.613 | 2.349 | 40.48 | 48.6 |
| 1.8 | 12.37 | 11.27 | -1.67 | 19.63 | 17.25 | 12.32 | 3.556 | 2.307 | 42.08 | 47.7 |
| 1.9 | 12.05 | 10.75 | -0.32 | 20.85 | 16.28 | 10.77 | 3.545 | 2.252 | 43.37 | 46.1 |
| 2.0 | 11.12 | 10.90 | 1.31 | 22.19 | 15.74 | 10.06 | 3.575 | 2.237 | 45.35 | 45.0 |
| 2.1 | 9.42 | 11.26 | 2.65 | 23.36 | 15.90 | 10.06 | 3.603 | 2.281 | 48.56 | 44.8 |
| 2.2 | 7.04 | 11.38 | 3.51 | 23.80 | 16.75 | 10.38 | 3.591 | 2.364 | 52.72 | 45.4 |
| 2.3 | 4.59 | 10.82 | 4.01 | 23.19 | 18.05 | 10.76 | 3.534 | 2.452 | 57.17 | 46.1 |
| 2.4 | 2.69 | 9.39 | 4.26 | 21.76 | 19.27 | 11.18 | 3.441 | 2.529 | 61.51 | 46.7 |
| 2.5 | 1.60 | 7.25 | 4.21 | 19.99 | 19.80 | 11.61 | 3.319 | 2.581 | 65.41 | 47.1 |
| 2.6 | 1.28 | 5.05 | 3.82 | 18.39 | 19.33 | 11.84 | 3.182 | 2.596 | 68.42 | 47.0 |
| 2.7 | 1.35 | 3.42 | 3.31 | 17.26 | 18.18 | 11.63 | 3.051 | 2.572 | 70.39 | 46.6 |
| 2.8 | 1.45 | 2.41 | 3.10 | 16.53 | 16.87 | 11.03 | 2.942 | 2.517 | 71.43 | 45.8 |
| 2.9 | 1.50 | 1.83 | 3.45 | 16.00 | 15.64 | 10.47 | 2.870 | 2.445 | 71.87 | 44.8 |
| 3.0 | 1.50 | 1.55 | 4.03 | 15.61 | 14.54 | 10.41 | 2.836 | 2.384 | 72.48 | 44.1 |
| 3.1 | 1.40 | 1.50 | 4.36 | 15.31 | 13.58 | 10.73 | 2.815 | 2.346 | 73.71 | 43.7 |
| 3.2 | 1.23 | 1.68 | 4.41 | 14.98 | 12.82 | 11.04 | 2.794 | 2.317 | 75.13 | 43.4 |
| 3.3 | 1.17 | 1.97 | 4.47 | 14.59 | 12.38 | 11.30 | 2.788 | 2.288 | 76.53 | 43.1 |
| 3.4 | 1.29 | 2.14 | 4.56 | 14.39 | 12.25 | 11.72 | 2.804 | 2.280 | 78.59 | 43.0 |
| 3.5 | 1.29 | 2.11 | 4.44 | 14.54 | 12.22 | 12.39 | 2.822 | 2.313 | 82.06 | 43.5 |
| 3.6 | 0.91 | 1.93 | 3.92 | 14.79 | 12.17 | 13.16 | 2.812 | 2.378 | 86.76 | 44.3 |
| 3.7 | 0.28 | 1.72 | 2.94 | 14.83 | 12.06 | 13.76 | 2.765 | 2.450 | 91.88 | 45.2 |
| 3.8 | -0.41 | 1.50 | 1.61 | 14.66 | 11.95 | 13.85 | 2.685 | 2.512 | 96.74 | 45.9 |
| 3.9 | -1.11 | 1.23 | 0.36 | 14.33 | 11.88 | 13.28 | 2.580 | 2.550 | 100.79 | 46.5 |
| 4.0 | -1.77 | 0.86 | -0.40 | 13.78 | 11.76 | 12.25 | 2.467 | 2.553 | 103.52 | 46.7 |
| 4.1 | -2.25 | 0.45 | -0.55 | 13.08 | 11.53 | 11.21 | 2.365 | 2.525 | 104.92 | 46.5 |
| 4.2 | -2.55 | 0.10 | -0.30 | 12.34 | 11.17 | 10.53 | 2.287 | 2.480 | 105.58 | 46.0 |
| 4.3 | -2.73 | -0.10 | -0.04 | 11.61 | 10.76 | 10.26 | 2.232 | 2.436 | 106.18 | 45.5 |
| 4.4 | -2.75 | -0.16 | 0.02 | 10.83 | 10.45 | 10.14 | 2.186 | 2.396 | 106.85 | 45.1 |
| 4.5 | -2.49 | -0.27 | 0.03 | 10.09 | 10.31 | 9.96 | 2.151 | 2.353 | 107.30 | 44.5 |
| 4.6 | -1.96 | -0.54 | 0.18 | 9.63 | 10.20 | 9.85 | 2.139 | 2.313 | 107.85 | 43.9 |
| 4.7 | -1.41 | -0.94 | 0.30 | 9.61 | 9.93 | 10.03 | 2.145 | 2.298 | 109.47 | 43.6 |
| 4.8 | -1.14 | -1.26 | 0.11 | 9.95 | 9.45 | 10.40 | 2.145 | 2.316 | 112.67 | 43.9 |
| 4.9 | -1.29 | -1.39 | -0.45 | 10.36 | 8.89 | 10.63 | 2.118 | 2.351 | 116.76 | 44.5 |
| 5.0 | -1.74 | -1.33 | -1.13 | 10.59 | 8.36 | 10.51 | 2.064 | 2.379 | 120.56 | 45.1 |
| 5.1 | -2.34 | -1.14 | -1.67 | 10.57 | 7.93 | 10.13 | 1.997 | 2.389 | 123.48 | 45.4 |
| 5.2 | -2.93 | -0.86 | -2.04 | 10.28 | 7.65 | 9.65 | 1.930 | 2.381 | 125.48 | 45.5 |
| 5.3 | -3.38 | -0.52 | -2.25 | 9.79 | 7.54 | 9.17 | 1.873 | 2.358 | 126.65 | 45.4 |
| 5.4 | -3.64 | -0.24 | -2.32 | 9.27 | 7.66 | 8.74 | 1.835 | 2.331 | 127.58 | 45.3 |
| 5.5 | -3.81 | -0.15 | -2.32 | 8.78 | 7.95 | 8.42 | 1.810 | 2.317 | 129.14 | 45.4 |
| 5.6 | -3.93 | -0.33 | -2.34 | 8.30 | 8.25 | 8.25 | 1.783 | 2.319 | 131.62 | 45.9 |
| 5.7 | -3.97 | -0.70 | -2.51 | 7.84 | 8.42 | 8.13 | 1.743 | 2.331 | 134.67 | 46.5 |
| 5.8 | -3.97 | -1.14 | -2.79 | 7.41 | 8.39 | 7.88 | 1.686 | 2.340 | 137.57 | 47.2 |
| 5.9 | -3.96 | -1.53 | -3.00 | 7.01 | 8.18 | 7.48 | 1.619 | 2.334 | 139.59 | 47.8 |
| 6.0 | -3.91 | -1.81 | -3.06 | 6.59 | 7.89 | 7.08 | 1.555 | 2.311 | 140.57 | 48.0 |
| 6.1 | -3.76 | -1.99 | -3.10 | 6.20 | 7.60 | 6.77 | 1.503 | 2.282 | 141.08 | 48.0 |
| 6.2 | -3.55 | -2.12 | -3.18 | 5.90 | 7.35 | 6.45 | 1.457 | 2.253 | 141.55 | 47.9 |
| 6.3 | -3.33 | -2.23 | -3.22 | 5.72 | 7.12 | 6.05 | 1.417 | 2.222 | 141.88 | 47.7 |
| 6.4 | -3.18 | -2.34 | -3.15 | 5.65 | 6.91 | 5.68 | 1.386 | 2.193 | 142.26 | 47.5 |
| 6.5 | -3.16 | -2.46 | -3.04 | 5.62 | 6.74 | 5.40 | 1.360 | 2.176 | 143.35 | 47.5 |
| 6.6 | -3.25 | -2.64 | -2.97 | 5.54 | 6.54 | 5.16 | 1.324 | 2.170 | 145.13 | 47.8 |
| 6.7 | -3.38 | -2.82 | -2.93 | 5.32 | 6.25 | 4.90 | 1.272 | 2.159 | 146.59 | 48.4 |
| 6.8 | -3.43 | -2.91 | -2.86 | 5.02 | 5.92 | 4.60 | 1.215 | 2.131 | 146.89 | 48.7 |
| 6.9 | -3.38 | -2.94 | -2.70 | 4.70 | 5.64 | 4.31 | 1.168 | 2.091 | 146.23 | 48.6 |
| 7.0 | -3.28 | -3.00 | -2.48 | 4.45 | 5.41 | 4.11 | 1.135 | 2.052 | 145.55 | 48.3 |
| 7.1 | -3.19 | -3.12 | -2.29 | 4.24 | 5.15 | 4.00 | 1.104 | 2.021 | 145.45 | 48.1 |
| 7.2 | -3.10 | -3.26 | -2.17 | 4.01 | 4.78 | 3.95 | 1.065 | 1.993 | 145.47 | 48.2 |
| 7.3 | -2.96 | -3.28 | -2.11 | 3.78 | 4.29 | 3.87 | 1.018 | 1.954 | 144.59 | 48.3 |
| 7.4 | -2.76 | -3.10 | -2.08 | 3.61 | 3.80 | 3.72 | 0.977 | 1.899 | 142.39 | 47.9 |
| 7.5 | -2.60 | -2.78 | -1.99 | 3.53 | 3.45 | 3.52 | 0.954 | 1.835 | 139.46 | 46.9 |
| 7.6 | -2.50 | -2.44 | -1.80 | 3.47 | 3.27 | 3.34 | 0.947 | 1.773 | 136.59 | 45.3 |
| 7.7 | -2.43 | -2.17 | -1.55 | 3.36 | 3.21 | 3.25 | 0.952 | 1.720 | 134.24 | 43.7 |
| 7.8 | -2.33 | -1.99 | -1.33 | 3.23 | 3.20 | 3.29 | 0.965 | 1.678 | 132.66 | 42.2 |
| 7.9 | -2.18 | -1.87 | -1.22 | 3.13 | 3.18 | 3.40 | 0.981 | 1.649 | 132.05 | 41.1 |
| 8.0 | -2.03 | -1.79 | -1.22 | 3.09 | 3.15 | 3.47 | 0.992 | 1.632 | 132.30 | 40.4 |
| 8.1 | -1.92 | -1.71 | -1.25 | 3.09 | 3.09 | 3.45 | 0.993 | 1.616 | 132.67 | 39.9 |
| 8.2 | -1.85 | -1.60 | -1.21 | 3.09 | 3.03 | 3.38 | 0.993 | 1.594 | 132.49 | 39.2 |
| 8.3 | -1.80 | -1.50 | -1.10 | 3.09 | 3.01 | 3.35 | 1.002 | 1.571 | 132.17 | 38.3 |
| 8.4 | -1.77 | -1.41 | -1.01 | 3.10 | 3.02 | 3.43 | 1.020 | 1.561 | 132.93 | 37.6 |
| 8.5 | -1.78 | -1.38 | -1.04 | 3.10 | 3.07 | 3.56 | 1.032 | 1.571 | 135.36 | 37.7 |
| 8.6 | -1.83 | -1.44 | -1.18 | 3.07 | 3.08 | 3.60 | 1.022 | 1.590 | 138.63 | 38.5 |
| 8.7 | -1.88 | -1.51 | -1.33 | 2.98 | 2.99 | 3.51 | 0.989 | 1.598 | 140.89 | 39.4 |
| 8.8 | -1.89 | -1.52 | -1.37 | 2.84 | 2.82 | 3.33 | 0.950 | 1.579 | 140.82 | 39.8 |
| 8.9 | -1.84 | -1.41 | -1.28 | 2.71 | 2.67 | 3.20 | 0.929 | 1.540 | 138.96 | 39.3 |
| 9.0 | -1.76 | -1.25 | -1.17 | 2.61 | 2.60 | 3.18 | 0.931 | 1.504 | 137.16 | 38.1 |
| 9.1 | -1.67 | -1.11 | -1.12 | 2.54 | 2.63 | 3.23 | 0.945 | 1.481 | 136.62 | 37.1 |
| 9.2 | -1.58 | -1.03 | -1.13 | 2.49 | 2.71 | 3.29 | 0.960 | 1.473 | 137.37 | 36.5 |
| 9.3 | -1.50 | -1.02 | -1.19 | 2.48 | 2.80 | 3.33 | 0.971 | 1.476 | 139.13 | 36.3 |
| 9.4 | -1.43 | -1.07 | -1.27 | 2.50 | 2.86 | 3.34 | 0.976 | 1.487 | 141.64 | 36.4 |
| 9.5 | -1.41 | -1.16 | -1.37 | 2.56 | 2.89 | 3.33 | 0.973 | 1.503 | 144.74 | 36.9 |
| 9.6 | -1.48 | -1.26 | -1.48 | 2.60 | 2.86 | 3.31 | 0.958 | 1.524 | 148.28 | 37.9 |
| 9.7 | -1.58 | -1.34 | -1.61 | 2.55 | 2.79 | 3.25 | 0.929 | 1.541 | 151.52 | 39.2 |
| 9.8 | -1.64 | -1.39 | -1.76 | 2.41 | 2.70 | 3.13 | 0.889 | 1.546 | 153.55 | 40.4 |
| 9.9 | -1.61 | -1.44 | -1.87 | 2.27 | 2.63 | 2.94 | 0.850 | 1.537 | 154.26 | 41.3 |
| 10.0 | -1.54 | -1.51 | -1.89 | 2.18 | 2.54 | 2.73 | 0.817 | 1.521 | 154.17 | 41.8 |
| 10.1 | -1.48 | -1.56 | -1.85 | 2.16 | 2.40 | 2.56 | 0.789 | 1.502 | 153.77 | 42.1 |
| 10.2 | -1.48 | -1.55 | -1.81 | 2.12 | 2.24 | 2.44 | 0.765 | 1.483 | 153.30 | 42.4 |
| 10.5 | -1.37 | -1.43 | -1.74 | 1.93 | 1.94 | 2.06 | 0.699 | 1.415 | 150.64 | 42.8 |
| 11.0 | -1.31 | -1.27 | -1.45 | 1.69 | 1.60 | 1.76 | 0.637 | 1.323 | 147.51 | 42.5 |
| 11.5 | -1.13 | -0.87 | -1.19 | 1.56 | 1.37 | 1.41 | 0.604 | 1.195 | 139.33 | 39.6 |
| 12.0 | -1.16 | -0.76 | -1.02 | 1.34 | 1.29 | 1.31 | 0.575 | 1.145 | 139.21 | 39.2 |
| 12.5 | -0.98 | -0.66 | -0.93 | 1.05 | 1.22 | 1.15 | 0.534 | 1.068 | 135.37 | 39.0 |
| 13.0 | -0.78 | -0.69 | -0.84 | 0.90 | 1.04 | 0.95 | 0.482 | 1.001 | 131.90 | 39.8 |
| 13.5 | -0.67 | -0.41 | -0.56 | 0.80 | 0.83 | 0.76 | 0.458 | 0.869 | 118.92 | 36.4 |
| 14.0 | -0.55 | -0.32 | -0.40 | 0.68 | 0.81 | 0.74 | 0.464 | 0.801 | 113.66 | 33.6 |
| 14.5 | -0.40 | -0.21 | -0.36 | 0.57 | 0.70 | 0.73 | 0.458 | 0.731 | 107.38 | 31.4 |
| 15.0 | -0.27 | -0.08 | -0.28 | 0.52 | 0.67 | 0.60 | 0.458 | 0.651 | 99.02 | 28.7 |
| 15.5 | -0.14 | -0.01 | -0.17 | 0.44 | 0.64 | 0.49 | 0.462 | 0.565 | 88.75 | 25.6 |
| 16.0 | -0.03 | 0.05 | -0.07 | 0.44 | 0.62 | 0.44 | 0.492 | 0.507 | 82.27 | 21.4 |
| 16.5 | 0.03 | 0.08 | 0.04 | 0.38 | 0.60 | 0.39 | 0.505 | 0.452 | 75.63 | 18.7 |
| 17.0 | 0.13 | 0.11 | 0.14 | 0.39 | 0.50 | 0.35 | 0.527 | 0.391 | 67.36 | 15.2 |
| 17.5 | 0.18 | 0.17 | 0.27 | 0.32 | 0.46 | 0.34 | 0.562 | 0.333 | 59.07 | 12.0 |
| 18.0 | 0.26 | 0.23 | 0.31 | 0.29 | 0.41 | 0.34 | 0.594 | 0.293 | 53.52 | 9.6 |
| 18.5 | 0.32 | 0.30 | 0.37 | 0.26 | 0.38 | 0.35 | 0.632 | 0.261 | 48.92 | 7.5 |
| 19.0 | 0.40 | 0.33 | 0.39 | 0.24 | 0.36 | 0.39 | 0.661 | 0.250 | 48.09 | 6.3 |
| 19.5 | 0.47 | 0.39 | 0.37 | 0.22 | 0.27 | 0.26 | 0.667 | 0.187 | 36.99 | 5.3 |
| 20.0 | 0.53 | 0.48 | 0.48 | 0.20 | 0.24 | 0.20 | 0.719 | 0.148 | 29.96 | 3.4 |
| 20.5 | 0.60 | 0.55 | 0.57 | 0.18 | 0.21 | 0.17 | 0.766 | 0.122 | 25.44 | 2.2 |
| 21.0 | 0.67 | 0.62 | 0.65 | 0.17 | 0.19 | 0.16 | 0.811 | 0.108 | 22.95 | 1.4 |

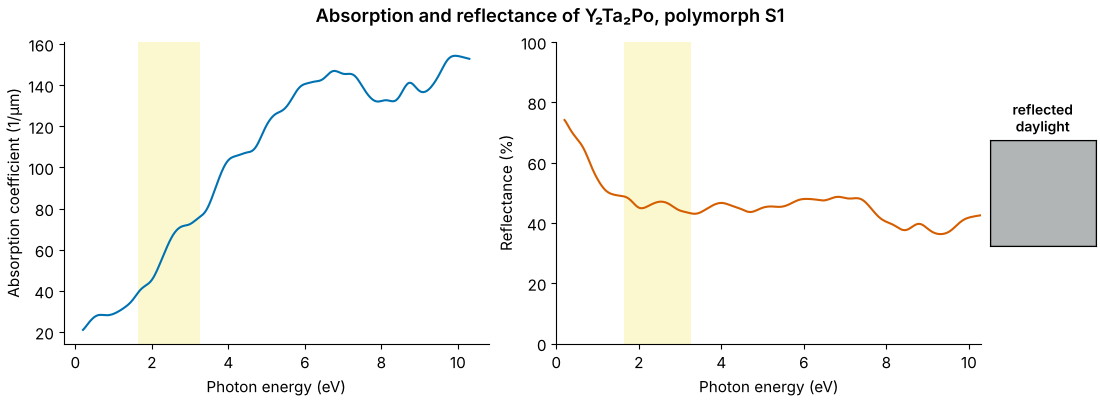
The absorption coefficient of the mean permittivity (left), and the reflectance face on as a mean over polarisations, smoothed by 0.05 eV (middle). Yellow marks the visible range. The square is the colour of reflected daylight.

Reflected daylight has the CIELAB coordinates L* 73, a* -1, b* 0, which is light grey.

### Energy loss and films

A fast electron loses energy in proportion to −Im(1/ε), which peaks at a plasmon, where ε₁ passes through zero. A peak at which ε₁ stays far from zero comes from transitions between bands, and the main plasmon can lie above the range shown. Local fields, which are left out, move such peaks.

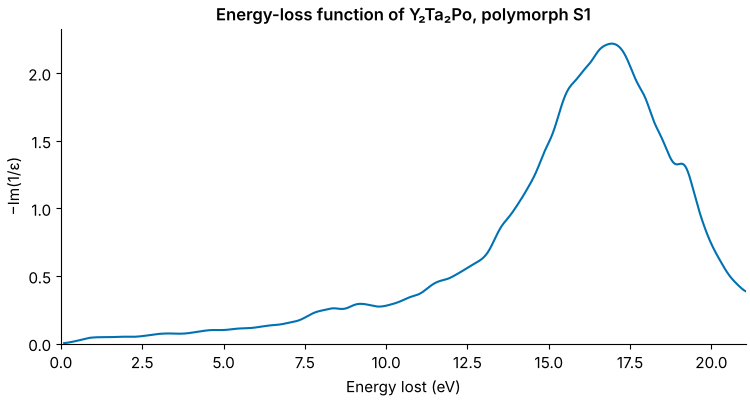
The loss function of the mean permittivity, as fast electrons would see it at small angles, smoothed by 0.1 eV.

| Peak (eV) | −Im(1/ε) | ε₁ there | ε₂ there |
| --- | --- | --- | --- |
| 16.94 | 2.22 | 0.12 | 0.42 |



A free-standing film of thickness d passes the share |(1 − r²) e^(iδ) / (1 − r² e^(2iδ))|² of the light, with r = (√ε − 1)/(√ε + 1) and δ = 2π √ε d/λ. The table gives it in %, for the mean permittivity.

| Wavelength (nm) | 5 nm | 20 nm | 50 nm |
| --- | --- | --- | --- |
| 193 | 42.2 | 5.4 | 0.1 |
| 248 | 37.3 | 5.8 | 0.2 |
| 355 | 40.2 | 9.0 | 0.9 |
| 405 | 43.5 | 10.5 | 1.4 |
| 486 | 41.8 | 10.0 | 1.6 |
| 589 | 47.7 | 13.2 | 3.5 |
| 656 | 51.8 | 15.6 | 4.6 |
| 1064 | 61.1 | 22.3 | 7.3 |
| 1550 | 63.7 | 24.7 | 7.8 |
| 2500 | 59.4 | 20.5 | 5.8 |

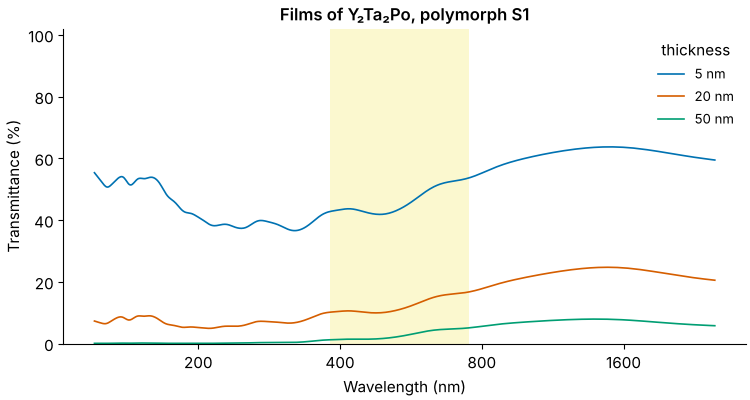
The transmittance of free-standing films of fine grains. Yellow marks the visible range.

### Error bars

Each value was found again on each mesh alone. Its error bar is their standard deviation. The meshes are close to each other, and all have the same count along a₃, so that covers only part of the sampling's error, and not the smearing, the functional or the assumed damping. Every mesh has the carriers' plasma energies, whose own error is left out.

|  | Value | 11×8×5 | 12×8×5 | 13×9×5 | ± |
| --- | --- | --- | --- | --- | --- |
| Plasma edge along x, where ε₁ first rises through zero (eV) | 0.61 | 0.60 | 0.57 | 0.65 | 0.04 |
| Plasma edge along z, where ε₁ first rises through zero (eV) | 1.92 | 1.92 | 1.91 | 1.92 | 0.01 |
| Reflectance at 193 nm (%) | 47.5 | 47.5 | 47.5 | 47.4 | 0.1 |
| Reflectance at 450 nm (%) | 46.2 | 46.4 | 46.1 | 46.1 | 0.2 |
| Reflectance at 589 nm (%) | 44.9 | 44.8 | 44.8 | 45.0 | 0.1 |
| Reflectance at 1550 nm (%) | 60.4 | 60.5 | 60.4 | 60.5 | 0.1 |

### Limits

n, k, α, the loss function and the films use the plain mean of ε, which is rough wherever ε₁ has unlike signs along the axes.

Further known sources of error: the limited number of empty bands.
